# Local structure and the atoms' vibrations: TlPd2Cl5, polymorph S1

The nominal charges in TlPd2Cl5 are Tl +1, Pd +2 and Cl -1.

The phonons here are calculated in the learned interatomic potential that was used for the structure search.

Total scattering and X-ray absorption fine structure see distances between atoms, blurred by vibration. Neighbours tend to move together, so the blur is less than their separate motions would give. For two atoms joined by the unit vector d, the mean square relative displacement is σ² = d·U₁·d + d·U₂·d − 2⟨(d·u₁)(d·u₂)⟩, where U is an atom's own mean square displacement and the last term is summed over all the phonons with their phases.

## Polymorph S1

The phonons are the learned potential's, from a supercell of 1744 atoms and a mesh of 12×12×8 wave vectors. Distances are those of its static structure, with no thermal expansion.

### Near contacts

Each row is a set of contacts that symmetry makes equal, in the first shell of its two elements. Two elements are listed if their shortest distance is within 1.25 times the larger of their nearest-neighbour distances. A shell ends at the widest gap in their distances that begins within 1.35 times the shortest. σ² is in Å². The last column is the share of the two atoms' separate motion at 300 K that their moving together removes.

| Pair | Length (Å) | In the primitive cell | σ² at 20 K | σ² at 100 K | σ² at 200 K | σ² at 300 K | σ² at 450 K | σ² at 600 K | Correlation |
| --- | --- | --- | --- | --- | --- | --- | --- | --- | --- |
| Pd–Cl | 2.280 | 2 | 0.0019 | 0.0019 | 0.0023 | 0.0028 | 0.0039 | 0.0050 | 89% |
| Pd–Cl | 2.287 | 2 | 0.0019 | 0.0020 | 0.0023 | 0.0030 | 0.0040 | 0.0052 | 90% |
| Pd–Cl | 2.299 | 2 | 0.0020 | 0.0021 | 0.0025 | 0.0032 | 0.0044 | 0.0057 | 89% |
| Pd–Cl | 2.299 | 2 | 0.0020 | 0.0021 | 0.0026 | 0.0033 | 0.0045 | 0.0059 | 91% |
| Pd–Cl | 2.308 | 2 | 0.0020 | 0.0021 | 0.0026 | 0.0034 | 0.0046 | 0.0060 | 91% |
| Pd–Cl | 2.313 | 2 | 0.0021 | 0.0022 | 0.0027 | 0.0035 | 0.0048 | 0.0063 | 89% |
| Pd–Cl | 2.314 | 2 | 0.0020 | 0.0021 | 0.0026 | 0.0034 | 0.0047 | 0.0060 | 88% |
| Pd–Cl | 2.326 | 2 | 0.0021 | 0.0022 | 0.0028 | 0.0036 | 0.0050 | 0.0065 | 88% |
| Tl–Cl | 3.175 | 2 | 0.0049 | 0.0096 | 0.0175 | 0.0257 | 0.0382 | 0.0507 | 46% |
| Tl–Cl | 3.223 | 2 | 0.0061 | 0.0131 | 0.0244 | 0.0361 | 0.0537 | 0.0715 | 41% |
| Tl–Cl | 3.231 | 2 | 0.0059 | 0.0123 | 0.0227 | 0.0335 | 0.0499 | 0.0663 | 49% |
| Tl–Cl | 3.305 | 2 | 0.0053 | 0.0113 | 0.0208 | 0.0307 | 0.0457 | 0.0607 | 48% |
| Tl–Cl | 3.342 | 2 | 0.0072 | 0.0165 | 0.0311 | 0.0461 | 0.0687 | 0.0915 | 32% |
| Tl–Cl | 3.385 | 2 | 0.0052 | 0.0112 | 0.0206 | 0.0304 | 0.0453 | 0.0602 | 39% |
| Tl–Cl | 3.480 | 2 | 0.0056 | 0.0142 | 0.0267 | 0.0396 | 0.0590 | 0.0785 | 30% |
| Tl–Cl | 3.501 | 2 | 0.0077 | 0.0222 | 0.0427 | 0.0635 | 0.0949 | 0.1264 | 6% |
| Tl–Cl | 3.641 | 2 | 0.0066 | 0.0159 | 0.0299 | 0.0443 | 0.0661 | 0.0879 | 24% |
| Tl–Cl | 3.703 | 2 | 0.0078 | 0.0199 | 0.0380 | 0.0565 | 0.0843 | 0.1123 | 14% |
| Tl–Pd | 3.642 | 2 | 0.0047 | 0.0142 | 0.0275 | 0.0410 | 0.0613 | 0.0817 | 23% |
| Tl–Pd | 3.743 | 2 | 0.0038 | 0.0104 | 0.0199 | 0.0297 | 0.0443 | 0.0590 | 35% |
| Tl–Pd | 4.314 | 2 | 0.0040 | 0.0117 | 0.0227 | 0.0338 | 0.0506 | 0.0674 | 36% |
| Tl–Pd | 4.419 | 2 | 0.0033 | 0.0085 | 0.0163 | 0.0242 | 0.0361 | 0.0481 | 43% |
| Tl–Pd | 4.646 | 2 | 0.0044 | 0.0131 | 0.0254 | 0.0379 | 0.0566 | 0.0754 | 28% |
| Tl–Pd | 4.676 | 2 | 0.0043 | 0.0128 | 0.0248 | 0.0370 | 0.0554 | 0.0738 | 30% |

Where a shell is narrow, a measurement sees its thermal σ² and the static variance of its lengths added together. By kind, and split at any gap of over 0.2 Å, these are:

| Pair | Contacts in the primitive cell | Mean length (Å) | Static variance (Å²) | Thermal σ² at 20 K (Å²) | At 300 K | Range of lengths (Å) | Range of σ² at 300 K |
| --- | --- | --- | --- | --- | --- | --- | --- |
| Pd–Cl | 16 | 2.303 | 0.0002 | 0.0020 | 0.0033 | 2.280 to 2.326 | 0.0028 to 0.0036 |
| Tl–Cl | 20 | 3.399 | 0.0290 | 0.0062 | 0.0406 | 3.175 to 3.703 | 0.0257 to 0.0635 |
| Tl–Pd from 3.64 Å | 4 | 3.692 | 0.0026 | 0.0043 | 0.0353 | 3.642 to 3.743 | 0.0297 to 0.0410 |
| Tl–Pd from 4.31 Å | 4 | 4.367 | 0.0028 | 0.0037 | 0.0290 | 4.314 to 4.419 | 0.0242 to 0.0338 |
| Tl–Pd from 4.65 Å | 4 | 4.661 | 0.0002 | 0.0044 | 0.0374 | 4.646 to 4.676 | 0.0370 to 0.0379 |

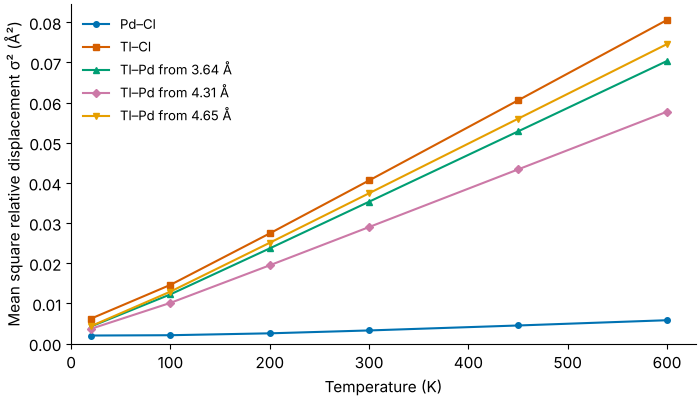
The mean σ² of each kind of near contact in S1. A stiff bond has a small value that rises slowly.

### Pair distribution

Every pair within 13.5 Å adds a Gaussian of variance σ² at its distance. With ρᵢⱼ(r) the pairs of two elements per Å and per atom, each counted from both of its atoms, ρ the atoms per Å³ and w an element's weight, G(r) = Σ wᵢ·wⱼ·ρᵢⱼ(r)/(⟨w⟩²·r) − 4πr·ρ. Here ρ = 1/23.650. For X-rays w is taken as the atomic number, and for neutrons it is the natural element's scattering length in pymatgen's table. At 300 K, in 1/Å²:

| r (Å) | X-rays | neutrons |
| --- | --- | --- |
| 1.20 | −0.64 | −0.64 |
| 1.30 | −0.69 | −0.69 |
| 1.40 | −0.74 | −0.74 |
| 1.50 | −0.80 | −0.80 |
| 1.60 | −0.85 | −0.85 |
| 1.70 | −0.90 | −0.90 |
| 1.80 | −0.96 | −0.96 |
| 1.90 | −1.01 | −1.01 |
| 2.00 | −1.06 | −1.06 |
| 2.10 | −1.11 | −1.11 |
| 2.20 | −0.17 | −0.14 |
| 2.30 | 3.21 | 3.33 |
| 2.40 | −0.18 | −0.15 |
| 2.50 | −1.31 | −1.31 |
| 2.60 | −1.38 | −1.38 |
| 2.70 | −1.42 | −1.42 |
| 2.80 | −1.40 | −1.41 |
| 2.90 | −1.25 | −1.25 |
| 3.00 | −0.81 | −0.63 |
| 3.10 | −0.03 | 0.86 |
| 3.20 | 0.81 | 2.66 |
| 3.30 | 1.26 | 3.07 |
| 3.40 | 1.37 | 2.18 |
| 3.50 | 1.35 | 1.46 |
| 3.60 | 1.46 | 1.20 |
| 3.70 | 1.49 | 0.94 |
| 3.80 | 0.65 | 0.29 |
| 3.90 | −0.37 | −0.44 |
| 4.00 | −0.85 | −0.92 |
| 4.10 | −0.84 | −1.06 |
| 4.20 | −0.49 | −0.94 |
| 4.30 | −0.09 | −0.76 |
| 4.40 | 0.17 | −0.58 |
| 4.50 | 0.32 | 0.03 |
| 4.60 | 0.33 | 0.83 |
| 4.70 | −0.15 | −0.15 |
| 4.80 | −0.51 | −0.75 |
| 4.90 | −0.62 | −0.70 |
| 5.00 | −0.61 | −0.58 |
| 5.10 | −0.47 | −0.45 |
| 5.20 | −0.19 | −0.30 |
| 5.30 | 0.02 | −0.18 |
| 5.40 | 0.03 | −0.18 |
| 5.50 | −0.04 | −0.21 |
| 5.60 | −0.14 | −0.25 |
| 5.70 | −0.33 | −0.32 |
| 5.80 | −0.58 | −0.43 |
| 5.90 | −0.63 | −0.42 |
| 6.00 | −0.30 | −0.11 |
| 6.10 | 0.20 | 0.39 |
| 6.20 | 0.63 | 0.88 |
| 6.30 | 1.03 | 1.20 |
| 6.40 | 1.34 | 1.28 |
| 6.50 | 1.47 | 1.09 |
| 6.60 | 1.55 | 0.83 |
| 6.70 | 1.66 | 0.70 |
| 6.80 | 1.56 | 0.59 |
| 6.90 | 1.07 | 0.32 |
| 7.00 | 0.31 | −0.11 |
| 7.10 | −0.51 | −0.56 |
| 7.20 | −1.20 | −0.89 |
| 7.30 | −1.61 | −1.02 |
| 7.40 | −1.66 | −0.93 |
| 7.50 | −1.36 | −0.61 |
| 7.60 | −0.84 | −0.18 |
| 7.70 | −0.37 | 0.19 |
| 7.80 | −0.14 | 0.37 |
| 7.90 | −0.14 | 0.34 |
| 8.00 | −0.34 | 0.11 |

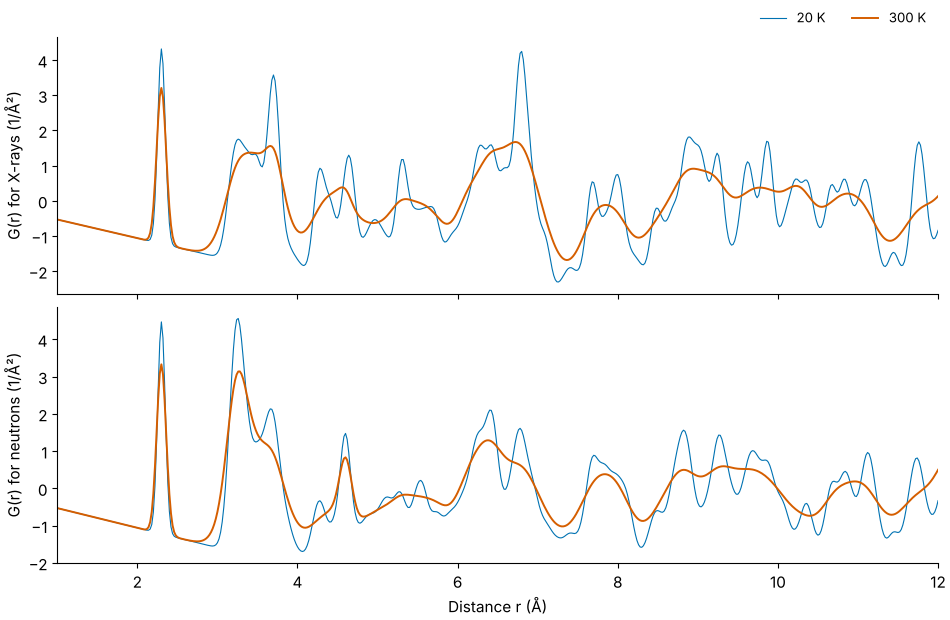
The reduced pair distribution function of S1 at 20 and 300 K, weighted for X-rays and for neutrons. The peaks' widths come from harmonic vibration alone, with no instrument's blur.

### Kinetic energies and isotopes

An atom's kinetic energy K is half of its share of every mode's energy, and its mean force constant is its mass times its mean square angular frequency. K exceeds the classical 3kT/2 by an amount that, when hot, goes as the force constant over the mass, so among one element's sites the stiffest draws the heavy isotopes most. Modes too soft to count elsewhere are given their classical energy here. For a nominal isotope one unit heavier than the element's mean mass m, whether or not it has one, ln β = (K/kT − 3/2)/(m + 1), to first order in the mass. For the first site below at 300 K that is (41.919/25.852 − 1.5)/(35.45 + 1) = 3.33×10⁻³. Between two phases at equilibrium the difference of their 1000 ln β is the vibrational part of the fractionation, per thousand. In the heaviest elements the nucleus's size matters more.

| Element | Atoms | Nearest neighbour (Å) | K at 20 K (meV) | K at 300 K | K at 600 K | Force constant (N/m) | 1000 ln β at 300 K | At 600 K |
| --- | --- | --- | --- | --- | --- | --- | --- | --- |
| Cl | 2 | 2.280 | 17.189 | 41.919 | 79.163 | 91 | 3.33 | 0.85 |
| Cl | 2 | 2.299 | 20.806 | 43.086 | 79.764 | 125 | 4.57 | 1.17 |
| Cl | 2 | 2.299 | 21.306 | 43.165 | 79.801 | 127 | 4.66 | 1.19 |
| Cl | 2 | 2.308 | 20.778 | 43.116 | 79.780 | 126 | 4.60 | 1.18 |
| Cl | 2 | 2.287 | 15.875 | 41.600 | 79.000 | 82 | 2.99 | 0.77 |
| Pd | 2 | 2.287 | 15.073 | 41.539 | 78.972 | 241 | 0.99 | 0.25 |
| Pd | 2 | 2.280 | 15.141 | 41.564 | 78.985 | 243 | 1.00 | 0.26 |
| Tl | 2 | 3.175 | 4.129 | 38.906 | 77.620 | 21 | 0.02 | 0.01 |

## Limits

As a test, six supercells were drawn from the harmonic phonons' own distribution of displacements, with zero-point motion. This is the rms force that the harmonic constants miss in them, as a share of the whole, at the first of 100, 300 and 600 K where it passes 40%. The test's supercell is smaller than the phonons', and has harmonic constants of its own. A large share need not shift an element's mean frequency much.

| T (K) | All atoms of S1 | Cl | Pd | Tl |
| --- | --- | --- | --- | --- |
| 300 | 23% | 24% | 20% | 48% |

The motion is harmonic, so the peaks are symmetric. These values have no error bar of their own. For Tl in S1 48% of the rms force isn't harmonic at 300 K, so that element's motion is rough from there. No separate long-range electric term is added to the phonons, so the splitting of longitudinal from transverse optical modes is missing at Γ and rough near it.
